# Electron–phonon coupling and superconductivity: Na3Li3In3Ga3Cu4C4, polymorph S1

The nominal charges in Na3Li3In3Ga3Cu4C4 are Na +1, Li +1, In +1, Ga +1, Cu +1 and C -4.

## Electron–phonon coupling and superconductivity of Na3Li3In3Ga3Cu4C4 in polymorph S1

Structure: S1 (P1), 60 atoms

Phonons scatter a metal's electrons between states at the Fermi level, and the strength λ of that scattering sets their extra mass and whether they pair. It is λ = N Σ ⟨|∂H/∂q|²⟩/ω², summed over the modes of a supercell, where N is its density of states for one spin, q is a mode's mass-weighted amplitude, and the mean is over pairs of states at the Fermi level.

The modes are sorted by frequency into groups. A group's modes are displaced together, each by A/ω with a random sign, so that the mean square change ΔH of the Hamiltonian is A² times the group's sum, apart from cross terms that average out over patterns of signs. A is set so that no atom moves by more than 0.04 Å. VASP calculates each arrangement forward and reversed. Its Hamiltonian is rebuilt among the states at rest within 2 eV of the Fermi level, from its levels and the overlaps of the smooth orbitals, and ΔH is half the difference of the two.

Gaussians stand for the Fermi surface, and their width is their standard deviation. S is the weighted sum of |ΔH|² over pairs of different states, and P their weight. Pairs that lie too close in wave vector for the supercell to tell apart have the rest of the weight, n² − P, where n is the mesh's own density of states. They take D, the variance of the states' own shifts. So the mean square is [S + (n² − P) D]/n², or S/P where P exceeds n².

The modes are those of the learned potential PET-MAD. The same runs correct their stiffness: r is DFT's restoring work on a group, −Σ F·u over the atoms' forces and displacements, over the potential's, which is A² for each mode. A group's coupling is then λ = N × mean square/(A² r), and its frequency is the potential's times √r.

### The density of states

The electron density of the primitive cell of 60 atoms was converged on a mesh of 4×3×2, in r²SCAN+rVV10:

```
ENCUT = 500
EDIFF = 6e-06
NBANDS = 306
ISMEAR = 0
SIGMA = 0.15
METAGGA = R2SCAN
LUSE_VDW = True
BPARAM = 11.95
CPARAM = 0.0093
ISYM = -1
```

```
       N       E                     dE             d eps       ncg     rms          rms(c)
DAV:   1    -0.612844644309E+03   -0.61284E+03   -0.10700E+01 11775   0.326E+01    0.965E+00
DAV:   2    -0.612768297504E+03    0.76347E-01   -0.96235E+00 12270   0.390E+01    0.773E+00
DAV:   3    -0.612185069292E+03    0.58323E+00   -0.28271E+00 12840   0.245E+01    0.247E+00
DAV:   4    -0.612226099709E+03   -0.41030E-01   -0.72892E-01 13815   0.637E+00    0.223E+00
DAV:   5    -0.612244112663E+03   -0.18013E-01   -0.20224E-01 14970   0.314E+00    0.176E+00
DAV:   6    -0.612248323945E+03   -0.42113E-02   -0.56864E-02 13290   0.245E+00    0.821E-01
DAV:   7    -0.612249949154E+03   -0.16252E-02   -0.22009E-02 13650   0.221E+00    0.445E-01
DAV:   8    -0.612249023809E+03    0.92534E-03   -0.11308E-02 13170   0.140E+00    0.248E-01
DAV:   9    -0.612249079865E+03   -0.56056E-04   -0.39051E-03 13650   0.459E-01    0.190E-01
DAV:  10    -0.612248989164E+03    0.90701E-04   -0.13266E-03 14040   0.284E-01    0.104E-01
DAV:  11    -0.612248838526E+03    0.15064E-03   -0.31816E-04 13050   0.223E-01    0.620E-02
DAV:  12    -0.612248785921E+03    0.52605E-04   -0.12163E-04  9885   0.147E-01    0.335E-02
DAV:  13    -0.612248759607E+03    0.26314E-04   -0.54554E-05  9960   0.780E-02    0.243E-02
DAV:  14    -0.612248730298E+03    0.29308E-04   -0.20454E-05  6705   0.436E-02    0.180E-02
DAV:  15    -0.612248720324E+03    0.99747E-05   -0.48186E-06  5400   0.399E-02    0.138E-02
DAV:  16    -0.612248725457E+03   -0.51334E-05   -0.44938E-06  5205   0.279E-02
   1 F= -.61224873E+03 E0= -.61219102E+03  d E =-.115412E+00
 E-fermi :   3.9548
```

With that density and the kinetic-energy density held, the levels were found again on a mesh of 8×6×3, where the electrons fill them to 3.9475 eV. That mesh gives:

| Gaussians' width (eV) | States per eV, spin and cell at the Fermi level |
| --- | --- |
| 0.05 | 4.6510 |
| 0.1 | 4.7931 |
| 0.15 | 4.7611 |
| 0.2 | 4.7157 |
| 0.3 | 4.7175 |

With Gaussians of 0.1 eV, from −1 to +1 eV about the Fermi level in steps of 0.05 eV, it is:

```
7.377 7.194 6.837 6.401 6.005 5.694 5.477 5.382 5.415 5.520 5.582 5.492 5.249 4.967 4.782 4.758 4.869 5.021 5.092 5.003 4.793 4.591 4.490 4.455 4.385 4.242 4.104 4.070 4.151 4.278 4.401 4.518 4.617 4.657 4.625 4.583 4.605 4.706 4.848 4.990 5.109
```

λ and the Sommerfeld coefficient take the density of states at 0.05 eV, 0.155 per eV and atom, the narrowest width that agrees within a tenth with the 0.145 of the carriers' calculation, which interpolates the bands and smears them as at 300 K. Their difference is taken as its error, which that choice keeps under a tenth.

### The main supercell, of 60 atoms

Its vectors are 6.30, 9.29 and 17.65 Å long. The potential's phonons, in THz, are:

```
0.80 0.90 0.96 1.05 1.08 1.24 1.33 1.36 1.40 1.47 1.55 1.61 1.67 1.77 1.83 1.85
1.92 2.04 2.06 2.09 2.11 2.16 2.24 2.26 2.33 2.35 2.39 2.41 2.48 2.49 2.54 2.57
2.63 2.67 2.74 2.77 2.79 2.82 2.86 2.92 2.99 3.00 3.03 3.06 3.10 3.12 3.14 3.22
3.24 3.26 3.33 3.36 3.43 3.47 3.49 3.51 3.58 3.62 3.65 3.67 3.71 3.76 3.77 3.82
3.83 3.91 3.92 3.98 4.03 4.04 4.11 4.16 4.23 4.23 4.28 4.36 4.39 4.41 4.45 4.47
4.54 4.59 4.64 4.65 4.70 4.72 4.75 4.82 4.87 4.92 4.96 5.01 5.04 5.11 5.13 5.18
5.23 5.28 5.32 5.42 5.42 5.44 5.51 5.54 5.59 5.66 5.71 5.75 5.86 5.90 6.01 6.12
6.18 6.22 6.26 6.38 6.44 6.51 6.56 6.60 6.67 6.69 6.78 6.83 6.85 6.98 7.02 7.07
7.09 7.18 7.27 7.42 7.56 7.70 7.76 7.83 7.88 7.93 8.10 8.15 8.31 8.44 8.49 8.98
9.01 9.06 9.16 9.50 9.58 9.73 9.95 10.17 10.41 10.75 10.77 10.91 10.99 11.10 11.44 11.76
12.14 12.32 12.41 12.62 12.81 13.03 13.55 13.65 13.87 14.61 14.86 56.44 57.16 57.23 57.45 57.49
58.28
```

| Group | Modes | From (THz) | To (THz) | Geometric mean (THz) | Share on Li | Share on C | Share on Na | Share on Cu | Share on Ga | Share on In |
| --- | --- | --- | --- | --- | --- | --- | --- | --- | --- | --- |
| 1 | 22 | 0.80 | 2.16 | 1.50 | 0.02 | 0.07 | 0.07 | 0.20 | 0.23 | 0.41 |
| 2 | 50 | 2.24 | 4.16 | 3.14 | 0.02 | 0.05 | 0.25 | 0.24 | 0.18 | 0.26 |
| 3 | 61 | 4.23 | 7.56 | 5.57 | 0.09 | 0.19 | 0.19 | 0.28 | 0.18 | 0.07 |
| 4 | 38 | 7.70 | 14.86 | 10.32 | 0.52 | 0.38 | 0.03 | 0.05 | 0.03 | 0.00 |
| 5 | 6 | 56.44 | 58.28 | 57.34 | 0.00 | 1.00 | 0.00 | 0.00 | 0.00 | 0.00 |

At rest, on a 4×3×2 mesh of 12 distinct wave vectors, VASP gave the lines below. Each batch of displaced runs had its own run at rest, so n and P can differ in their last digits from those shown.

```
       N       E                     dE             d eps       ncg     rms          rms(c)
DAV:   1    -0.612948396392E+03   -0.61295E+03   -0.11024E+01 12135   0.360E+01    0.972E+00
DAV:   2    -0.612871108832E+03    0.77288E-01   -0.10853E+01 12405   0.416E+01    0.808E+00
DAV:   3    -0.612180877336E+03    0.69023E+00   -0.31654E+00 12825   0.255E+01    0.254E+00
DAV:   4    -0.612224982857E+03   -0.44106E-01   -0.75908E-01 13800   0.642E+00    0.227E+00
DAV:   5    -0.612243748985E+03   -0.18766E-01   -0.21182E-01 14625   0.311E+00    0.177E+00
DAV:   6    -0.612248515486E+03   -0.47665E-02   -0.58519E-02 13320   0.247E+00    0.848E-01
DAV:   7    -0.612249954769E+03   -0.14393E-02   -0.24306E-02 13710   0.243E+00    0.476E-01
DAV:   8    -0.612249060614E+03    0.89415E-03   -0.11151E-02 13170   0.135E+00    0.256E-01
DAV:   9    -0.612249041277E+03    0.19336E-04   -0.39467E-03 13215   0.507E-01    0.183E-01
DAV:  10    -0.612248986584E+03    0.54694E-04   -0.16794E-03 14115   0.285E-01    0.979E-02
DAV:  11    -0.612248842026E+03    0.14456E-03   -0.35820E-04 13305   0.239E-01    0.549E-02
DAV:  12    -0.612248787483E+03    0.54544E-04   -0.12315E-04  9855   0.145E-01    0.298E-02
DAV:  13    -0.612248766688E+03    0.20794E-04   -0.65845E-05 10605   0.816E-02    0.195E-02
DAV:  14    -0.612248733885E+03    0.32804E-04   -0.18793E-05  6795   0.465E-02    0.122E-02
DAV:  15    -0.612248723030E+03    0.10855E-04   -0.61758E-06  5520   0.380E-02    0.997E-03
DAV:  16    -0.612248726208E+03   -0.31774E-05   -0.42220E-06  5340   0.290E-02
   1 F= -.61224873E+03 E0= -.61219102E+03  d E =-.115412E+00
 E-fermi :   3.9548
```

The root mean square force is 0.042 eV/Å. The levels within 0.45 eV of the Fermi level, measured from it, are:

```
(0.125, −0.333, −0.25): −0.054 0.094
(0.125, −0.333, 0.25): −0.056 0.086
(0.125, 0, −0.25): −0.379 −0.276 −0.048 0.143 0.249
(0.125, 0, 0.25): −0.379 −0.276 −0.050 0.136 0.255
(0.125, 0.333, −0.25): −0.301 −0.152 0.071 0.241
(0.125, 0.333, 0.25): −0.302 −0.153 0.072 0.243
(0.375, −0.333, −0.25): −0.416 −0.276 −0.052 0.121 0.277
(0.375, −0.333, 0.25): −0.414 −0.276 −0.052 0.113 0.270
(0.375, 0, −0.25): −0.445 −0.217 0.050 0.262 0.365
(0.375, 0, 0.25): −0.443 −0.215 0.050 0.258 0.367
(0.375, 0.333, −0.25): −0.424 −0.255 −0.099 0.091 0.415
(0.375, 0.333, 0.25): −0.425 −0.255 −0.103 0.092 0.416
```

With Gaussians of 0.15 eV this mesh has n = 5.0170 states per eV and spin, and its pairs of different states have the weight P = 15.7255 per eV².

As an example of the elements, these are the sizes in meV of pattern 1's ΔH among the levels nearest the Fermi level at (0.375, −0.333, 0.25), which lie at −0.414, −0.276, −0.052, 0.113, 0.270 and 0.474 eV:

```
Group 1
   1.25    3.36    2.56    1.23    3.12    2.26
   3.36    1.96    3.58    2.56    4.84    2.77
   2.56    3.58    3.05    2.72    5.21    0.83
   1.23    2.56    2.72    7.96    4.61    3.95
   3.12    4.84    5.21    4.61    3.51    2.37
   2.26    2.77    0.83    3.95    2.37    3.60
Group 2
   3.25    2.22    3.45    2.10    0.79    1.30
   2.22    2.41    6.10    5.36    2.42    4.81
   3.45    6.10    3.31    2.42    1.20    5.11
   2.10    5.36    2.42    1.25    3.84    2.99
   0.79    2.42    1.20    3.84    3.21    1.57
   1.30    4.81    5.11    2.99    1.57    2.50
Group 3
   3.85    1.46    1.86    1.47    2.57    1.32
   1.46    1.95    1.90    2.53    0.89    2.64
   1.86    1.90    9.41    3.20    3.42    1.80
   1.47    2.53    3.20    7.80    1.10    1.49
   2.57    0.89    3.42    1.10    5.36    2.60
   1.32    2.64    1.80    1.49    2.60    0.50
Group 4
   0.95    0.81    1.68    0.34    0.52    0.27
   0.81    0.15    0.84    2.16    0.62    1.32
   1.68    0.84    1.50    0.57    0.95    1.66
   0.34    2.16    0.57    0.45    1.04    1.13
   0.52    0.62    0.95    1.04    1.55    1.02
   0.27    1.32    1.66    1.13    1.02    1.30
Group 5
   3.35    0.70    0.42    1.24    1.38    1.18
   0.70    2.54    0.01    0.11    0.21    0.74
   0.42    0.01    2.28    0.33    1.57    1.06
   1.24    0.11    0.33    1.37    1.93    2.06
   1.38    0.21    1.57    1.93    2.09    0.84
   1.18    0.74    1.06    2.06    0.84    3.25
```

Pattern 1. VASP's last line for each group, forward and then reversed:

```
   1 F= -.61224808E+03 E0= -.61219074E+03  d E =-.114687E+00
   1 F= -.61224278E+03 E0= -.61218473E+03  d E =-.116093E+00
   1 F= -.61224224E+03 E0= -.61218459E+03  d E =-.115313E+00
   1 F= -.61223672E+03 E0= -.61217898E+03  d E =-.115478E+00
   1 F= -.61223310E+03 E0= -.61217575E+03  d E =-.114714E+00
   1 F= -.61223015E+03 E0= -.61217215E+03  d E =-.116003E+00
   1 F= -.61222348E+03 E0= -.61216564E+03  d E =-.115684E+00
   1 F= -.61222566E+03 E0= -.61216808E+03  d E =-.115152E+00
   1 F= -.61112659E+03 E0= -.61106909E+03  d E =-.114992E+00
   1 F= -.61134491E+03 E0= -.61128689E+03  d E =-.116041E+00
```

| Group | A² (meV) | DFT's work (meV) | S (meV²/eV²) | D (meV²) | Mean square (meV²) | Its λ |
| --- | --- | --- | --- | --- | --- | --- |
| 1 | 0.2746 | 8.21 | 247.878 | 18.180 | 16.670 | 0.2124 |
| 2 | 0.3618 | 18.72 | 130.141 | 8.763 | 8.459 | 0.1036 |
| 3 | 0.5621 | 35.83 | 158.030 | 18.546 | 13.237 | 0.1044 |
| 4 | 1.2092 | 47.04 | 14.859 | 0.976 | 0.957 | 0.0036 |
| 5 | 336.1006 | 2049.85 | 20.152 | 1.064 | 1.200 | 0.0000 |

Pattern 2. VASP's last line for each group, forward and then reversed:

```
   1 F= -.61223840E+03 E0= -.61218085E+03  d E =-.115112E+00
   1 F= -.61225041E+03 E0= -.61219268E+03  d E =-.115461E+00
   1 F= -.61223187E+03 E0= -.61217409E+03  d E =-.115560E+00
   1 F= -.61223829E+03 E0= -.61218067E+03  d E =-.115246E+00
   1 F= -.61222041E+03 E0= -.61216317E+03  d E =-.114484E+00
   1 F= -.61221853E+03 E0= -.61216042E+03  d E =-.116214E+00
   1 F= -.61222890E+03 E0= -.61217130E+03  d E =-.115194E+00
   1 F= -.61222634E+03 E0= -.61216852E+03  d E =-.115651E+00
   1 F= -.61116459E+03 E0= -.61110702E+03  d E =-.115153E+00
   1 F= -.61127651E+03 E0= -.61121857E+03  d E =-.115881E+00
```

| Group | A² (meV) | DFT's work (meV) | S (meV²/eV²) | D (meV²) | Mean square (meV²) | Its λ |
| --- | --- | --- | --- | --- | --- | --- |
| 1 | 0.3860 | 11.43 | 391.889 | 12.667 | 20.323 | 0.1842 |
| 2 | 0.5105 | 27.35 | 158.271 | 15.963 | 12.278 | 0.1065 |
| 3 | 0.9456 | 59.79 | 180.873 | 14.794 | 12.737 | 0.0597 |
| 4 | 1.0635 | 41.70 | 20.423 | 2.053 | 1.582 | 0.0067 |
| 5 | 340.8209 | 2080.37 | 21.650 | 0.964 | 1.222 | 0.0000 |

Pattern 3. VASP's last line for each group, forward and then reversed:

```
   1 F= -.61224833E+03 E0= -.61219063E+03  d E =-.115413E+00
   1 F= -.61223780E+03 E0= -.61218009E+03  d E =-.115425E+00
   1 F= -.61222505E+03 E0= -.61216746E+03  d E =-.115172E+00
   1 F= -.61223976E+03 E0= -.61218210E+03  d E =-.115327E+00
   1 F= -.61223996E+03 E0= -.61218223E+03  d E =-.115468E+00
   1 F= -.61223858E+03 E0= -.61218088E+03  d E =-.115383E+00
   1 F= -.61222753E+03 E0= -.61216997E+03  d E =-.115122E+00
   1 F= -.61222765E+03 E0= -.61216979E+03  d E =-.115706E+00
   1 F= -.61113419E+03 E0= -.61107670E+03  d E =-.114990E+00
   1 F= -.61127738E+03 E0= -.61121937E+03  d E =-.116003E+00
```

| Group | A² (meV) | DFT's work (meV) | S (meV²/eV²) | D (meV²) | Mean square (meV²) | Its λ |
| --- | --- | --- | --- | --- | --- | --- |
| 1 | 0.4733 | 13.36 | 258.232 | 20.222 | 17.847 | 0.1320 |
| 2 | 0.6413 | 33.46 | 387.170 | 31.318 | 27.134 | 0.1874 |
| 3 | 0.2964 | 19.25 | 39.693 | 1.932 | 2.302 | 0.0345 |
| 4 | 1.0558 | 42.00 | 27.704 | 1.978 | 1.843 | 0.0078 |
| 5 | 345.4853 | 2111.39 | 18.582 | 0.744 | 1.017 | 0.0000 |

Here N = 1 × 4.6510 = 4.6510 per eV, which is kept at every width. Averaged over the patterns:

| Group | r | Frequency times √r (THz) | λ at 0.05 eV | λ at 0.1 eV | λ at 0.15 eV | λ at 0.2 eV | λ at 0.3 eV |
| --- | --- | --- | --- | --- | --- | --- | --- |
| 1 | 1.329 | 1.72 | 0.1519 | 0.1757 | 0.1762 | 0.1791 | 0.1896 |
| 2 | 1.050 | 3.22 | 0.2028 | 0.1537 | 0.1325 | 0.1236 | 0.1197 |
| 3 | 1.049 | 5.71 | 0.0981 | 0.0696 | 0.0662 | 0.0647 | 0.0624 |
| 4 | 1.034 | 10.49 | 0.0055 | 0.0060 | 0.0060 | 0.0060 | 0.0061 |
| 5 | 1.017 | 57.84 | 0.0000 | 0.0000 | 0.0000 | 0.0000 | 0.0000 |
| Sum |  |  | 0.4583 | 0.4051 | 0.3810 | 0.3735 | 0.3777 |

### The coupling and the temperature

| Gaussians' width (eV) | States per eV and atom at the Fermi level | λ in 60 atoms, at a fixed density of states |
| --- | --- | --- |
| 0.05 | 0.1550 | 0.458 |
| 0.1 | 0.1598 | 0.405 |
| 0.15 | 0.1587 | 0.381 |
| 0.2 | 0.1572 | 0.373 |
| 0.3 | 0.1573 | 0.378 |

The main supercell's patterns give 0.424, 0.357 and 0.362 at 0.15 eV, and their mean is λ = 0.381. Each group's standard deviation over the patterns, as a share of its mean, is 0.23, 0.36, 0.54, 0.37 and 0.11. Times its part of λ and over √3, these give 0.0236, 0.0275, 0.0205, 0.0013 and 0.0000, which in quadrature are the sampling error. The other errors are the average's largest change over the widths at which its mesh keeps half its density of states, and the density of states' error, given above:

| Sampling | Difference from the smaller cell, its sampling included | Gaussians' width in the average | In the density of states | In quadrature |
| --- | --- | --- | --- | --- |
| 0.042 | not tested | 0.077 | 0.025 | 0.091 |

At 47.99 K for each THz the groups' frequencies are 83, 154, 274, 503 and 2776 K. Weighted by their parts of λ, their logarithmic mean is ω_log = 130 K and their root mean square is ω₂ = 170 K.

Allen and Dynes's formula is Tc = f₁ f₂ (ω_log/1.2) exp[−1.04 (1 + λ)/(λ − μ* (1 + 0.62 λ))], with f₁ = [1 + (λ/(2.46 (1 + 3.8 μ*)))^(3/2)]^(1/3) and f₂ = 1 + (ω₂/ω_log − 1) λ²/(λ² + (1.82 (1 + 6.3 μ*) ω₂/ω_log)²). It is zero where the denominator isn't positive. For μ* = 0.1 the denominator is 0.257, f₁ = 1.012 and f₂ = 1.003. In K, at λ and at the two ends of its bar:

| Coulomb repulsion μ*, a setting | At λ = 0.38 | At λ = 0.29 | At λ = 0.47 |
| --- | --- | --- | --- |
| 0 | 2.6 | 1.1 | 4.4 |
| 0.1 | 0.42 | 0.04 | 1.3 |
| 0.13 | 0.16 | under 0.01 | 0.72 |
| 0.16 | 0.04 | under 0.01 | 0.34 |

The electrons' heat capacity is γT, with γ = (π²k²/3) × 0.1550 per eV and atom × (1 + λ) = 0.505 mJ/K² for a mole of atoms.

The density's relative error, 0.066, moves both factors, and λ's other errors come to 0.088, so γ's bar is 0.365 × √(0.088² + [0.066 × (1 + 2λ)]²) = 0.053 mJ/K².

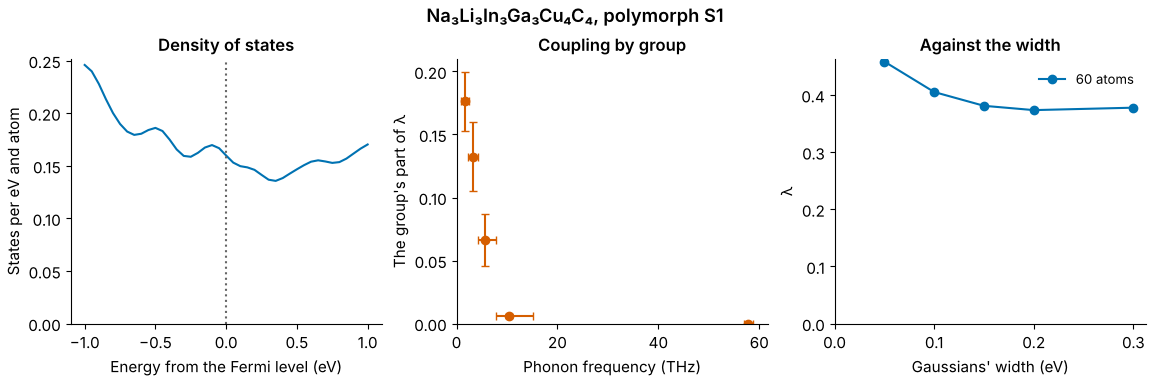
The density of states of both spins, with Gaussians of 0.1 eV (left). Each group of phonons' part of the coupling λ in the main supercell, with its range of frequencies and its sampling error (middle). The whole of λ against the width of the Gaussians that stand for the Fermi surface, at a fixed density of states (right).

### Limits

The supercell is the primitive cell, so only the phonons at Γ are sampled, and no acoustic ones. No bar covers that, and it may be the largest error.

A supercell of 120 atoms was begun, but no pattern of it ended, so λ's change with the cell's size is untested.

The Coulomb repulsion μ* wasn't calculated, so the temperature is given for several settings, and always with the same mean phonon.

Every mode takes its group's mean correction to the stiffness, though the coupling itself softens the modes that couple most. Using the mean therefore tends to underestimate λ, which no bar covers.

The theory is isotropic and harmonic. Spin polarisation, spin fluctuations and spin–orbit coupling are left out, and no bar covers those or the functional's error.

Gallium has a softer PAW dataset here than in the structure's relaxation, so that the electrons settle faster. The structure wasn't relaxed again with it.

Relaxed in PET-MAD the atoms moved by up to 0.11 Å, so its curvatures were taken at DFT's positions.

### Wall time and hardware

Phonons by finite displacements in PET-MAD, supercells of 120 and 60 atoms: 214 s of wall time on 16 virtual x86-64 CPUs (AMD EPYC), loading included
VASP, r²SCAN+rVV10, 60 atoms on 72 wave vectors: 3430 s of wall time on 60 virtual x86-64 CPUs
VASP, r²SCAN+rVV10, displaced supercell of 60 atoms on 12 wave vectors: a median of 679 s of wall time each over 30 runs, on 60 virtual x86-64 CPUs
